# Raman spectrum: In4TeCl16, polymorph S8

The nominal charges in In4TeCl16 are In +3, Te +4 and Cl -1.

## The Raman tensors

A vibration scatters light if it changes the polarisability. The modes are from r²SCAN+rVV10. Third-order perturbation theory in r²SCAN, in our DFT code, gives how a shift of each atom changes the cell's polarisability. It bounds its own error by the change between its k-meshes and by a sum rule.

It returned these slopes of the polarisability in Å², for a shift of each atom along each axis, and 0.547 Å² as the bound on any one's error. They were then made to sum to zero over the atoms, and averaged over the symmetry.

| Atom | Shift | xx | yy | zz | yz | xz | xy |
| --- | --- | --- | --- | --- | --- | --- | --- |
| Cl1 | x | 7.3193 | 4.5246 | 3.2779 | -0.1568 | 0.5902 | -3.1807 |
| Cl1 | y | -2.5500 | -3.4238 | -2.6252 | 0.6133 | -0.3637 | 1.2412 |
| Cl1 | z | 1.4035 | 1.9051 | 1.2853 | -0.3934 | 0.1121 | -0.8682 |
| Cl2 | x | 6.0875 | 4.3696 | 2.9761 | 0.3847 | -0.5825 | -1.7014 |
| Cl2 | y | 0.2093 | 3.5604 | 2.2353 | 0.4995 | 0.5030 | 0.7368 |
| Cl2 | z | 0.6814 | 2.4244 | 1.5013 | 0.4227 | -0.3990 | 0.5833 |
| Cl3 | x | -5.8612 | -5.2875 | -3.8051 | -0.7684 | 1.3709 | 1.9882 |
| Cl3 | y | 1.0249 | 0.1894 | 0.3007 | 0.2551 | -0.4754 | -0.2939 |
| Cl3 | z | 1.5646 | 2.5724 | 3.4726 | 0.3487 | -1.0120 | -0.7213 |
| Cl4 | x | -7.3193 | -4.5246 | -3.2779 | -0.1568 | -0.5902 | -3.1807 |
| Cl4 | y | -2.5500 | -3.4238 | -2.6252 | -0.6133 | -0.3637 | -1.2412 |
| Cl4 | z | -1.4035 | -1.9051 | -1.2853 | -0.3934 | -0.1121 | -0.8682 |
| Cl5 | x | 7.9889 | 2.7015 | 4.7047 | 0.4464 | 1.9157 | 1.5361 |
| Cl5 | y | 1.6527 | 2.8015 | 2.9794 | 0.6421 | 0.8169 | 0.3806 |
| Cl5 | z | 1.8266 | 1.8836 | 2.5004 | 0.4182 | 0.9729 | 0.7154 |
| Cl6 | x | 6.8352 | 3.1156 | 3.2620 | 0.0862 | 0.7364 | 1.6485 |
| Cl6 | y | -0.3629 | -3.4933 | -2.8693 | 0.4282 | -0.3672 | 0.1471 |
| Cl6 | z | 1.3080 | 1.9832 | 1.3932 | -0.2974 | -0.0410 | -0.2971 |
| Cl7 | x | -6.8352 | -3.1156 | -3.2620 | 0.0862 | -0.7364 | 1.6485 |
| Cl7 | y | -0.3629 | -3.4933 | -2.8693 | -0.4282 | -0.3672 | -0.1471 |
| Cl7 | z | -1.3080 | -1.9832 | -1.3932 | -0.2974 | 0.0410 | -0.2971 |
| Cl8 | x | -7.9889 | -2.7015 | -4.7047 | 0.4464 | -1.9157 | 1.5361 |
| Cl8 | y | 1.6527 | 2.8015 | 2.9794 | -0.6421 | 0.8169 | -0.3806 |
| Cl8 | z | -1.8266 | -1.8836 | -2.5004 | 0.4182 | -0.9729 | 0.7154 |
| Cl9 | x | -12.8945 | -5.3241 | -6.6571 | -3.2421 | 4.4453 | 6.4891 |
| Cl9 | y | 6.1227 | 8.4969 | 5.6907 | 4.4846 | -3.0949 | -5.7437 |
| Cl9 | z | 2.7991 | 2.5730 | 5.9333 | 2.6640 | -3.8343 | -1.4344 |
| Cl10 | x | 11.7431 | 5.4078 | 6.7866 | 3.6627 | -4.3564 | -6.3197 |
| Cl10 | y | -5.3088 | -8.8529 | -6.0465 | -4.7230 | 3.2565 | 5.6107 |
| Cl10 | z | -2.6015 | -2.8475 | -6.0548 | -2.9058 | 3.7964 | 1.8036 |
| Cl11 | x | 10.8708 | 0.8602 | 4.0633 | -1.0996 | 4.5063 | -1.7965 |
| Cl11 | y | -0.3759 | 0.5418 | 1.9017 | 2.9744 | -2.3483 | 0.6070 |
| Cl11 | z | 3.3176 | 2.1371 | 12.8748 | 1.1630 | 2.0644 | -2.6307 |
| Cl12 | x | -11.7697 | -1.3548 | -3.6893 | 0.8049 | -4.7430 | 2.2508 |
| Cl12 | y | 0.2501 | -0.3431 | -2.0403 | -2.9324 | 2.0121 | -1.0186 |
| Cl12 | z | -4.5293 | -2.2689 | -12.5072 | -1.4940 | -2.2797 | 2.8435 |
| Cl13 | x | 6.8020 | 3.1442 | 3.4455 | -0.0794 | 0.7136 | 0.4014 |
| Cl13 | y | 1.3406 | 3.1684 | 2.3953 | 0.7237 | 0.3998 | 0.6353 |
| Cl13 | z | 1.1349 | 2.0198 | 1.3727 | 0.3008 | 0.1159 | 0.6873 |
| Cl14 | x | 6.5483 | 3.3393 | 3.4783 | 0.0499 | 0.7262 | 0.8509 |
| Cl14 | y | 1.1816 | 3.4873 | 2.6351 | 0.8000 | 0.2870 | 0.6349 |
| Cl14 | z | 1.4316 | 2.6861 | 1.3405 | 0.3310 | -0.0253 | 0.8890 |
| Cl15 | x | -6.7328 | -3.8993 | -3.8044 | 0.0411 | 0.4449 | 0.1899 |
| Cl15 | y | 0.0702 | 0.0479 | 0.2210 | -0.1360 | 0.0399 | 0.1369 |
| Cl15 | z | 1.0756 | 1.7041 | 3.8354 | 0.0784 | -1.2495 | -0.0745 |
| Cl16 | x | -6.4658 | -3.2668 | -3.4158 | 0.1131 | -0.6163 | -0.2946 |
| Cl16 | y | -1.1043 | -3.1613 | -2.5659 | -0.7717 | -0.2742 | -0.5008 |
| Cl16 | z | -1.0781 | -2.1367 | -1.5277 | -0.3209 | -0.0953 | -0.5948 |
| Cl17 | x | 5.8612 | 5.2875 | 3.8051 | -0.7684 | -1.3709 | 1.9882 |
| Cl17 | y | 1.0249 | 0.1894 | 0.3007 | -0.2551 | -0.4754 | 0.2939 |
| Cl17 | z | -1.5646 | -2.5724 | -3.4726 | 0.3487 | 1.0120 | -0.7213 |
| Cl18 | x | 8.7829 | 2.5522 | 4.7852 | -0.1955 | 0.8015 | -0.8210 |
| Cl18 | y | -0.2294 | 0.0169 | 0.0990 | 0.1524 | -0.1092 | -0.6492 |
| Cl18 | z | -0.9994 | -2.0334 | -3.3582 | -0.0141 | 1.5327 | 0.1148 |
| Cl19 | x | -6.7736 | -3.1886 | -3.5158 | -0.0591 | -0.7993 | -0.8945 |
| Cl19 | y | -1.2911 | -3.4481 | -2.4920 | -0.7733 | -0.3694 | -0.7835 |
| Cl19 | z | -1.2944 | -2.3522 | -1.2068 | -0.3024 | 0.0251 | -0.8896 |
| Cl20 | x | -6.2464 | -4.0881 | -3.8936 | -0.0091 | 0.4260 | -0.1919 |
| Cl20 | y | -0.1581 | 0.0878 | -0.0965 | -0.4323 | -0.1204 | 0.1082 |
| Cl20 | z | 0.9171 | 1.9974 | 3.8899 | -0.0819 | -1.1918 | 0.0076 |
| Cl21 | x | 6.7736 | 3.1886 | 3.5158 | -0.0591 | 0.7993 | -0.8945 |
| Cl21 | y | -1.2911 | -3.4481 | -2.4920 | 0.7733 | -0.3694 | 0.7835 |
| Cl21 | z | 1.2944 | 2.3522 | 1.2068 | -0.3024 | -0.0251 | -0.8896 |
| Cl22 | x | 6.2464 | 4.0881 | 3.8936 | -0.0091 | -0.4260 | -0.1919 |
| Cl22 | y | -0.1581 | 0.0878 | -0.0965 | 0.4323 | -0.1204 | -0.1082 |
| Cl22 | z | -0.9171 | -1.9974 | -3.8899 | -0.0819 | 1.1918 | 0.0076 |
| Cl23 | x | -8.7829 | -2.5522 | -4.7852 | -0.1955 | -0.8015 | -0.8210 |
| Cl23 | y | -0.2294 | 0.0169 | 0.0990 | -0.1524 | -0.1092 | 0.6492 |
| Cl23 | z | 0.9994 | 2.0334 | 3.3582 | -0.0141 | -1.5327 | 0.1148 |
| Cl24 | x | -6.0875 | -4.3696 | -2.9761 | 0.3847 | 0.5825 | -1.7014 |
| Cl24 | y | 0.2093 | 3.5604 | 2.2353 | -0.4995 | 0.5030 | -0.7368 |
| Cl24 | z | -0.6814 | -2.4244 | -1.5013 | 0.4227 | 0.3990 | 0.5833 |
| Cl25 | x | -6.5483 | -3.3393 | -3.4783 | 0.0499 | -0.7262 | 0.8509 |
| Cl25 | y | 1.1816 | 3.4873 | 2.6351 | -0.8000 | 0.2870 | -0.6349 |
| Cl25 | z | -1.4316 | -2.6861 | -1.3405 | 0.3310 | 0.0253 | 0.8890 |
| Cl26 | x | -6.8020 | -3.1442 | -3.4455 | -0.0794 | -0.7136 | 0.4014 |
| Cl26 | y | 1.3406 | 3.1684 | 2.3953 | -0.7237 | 0.3998 | -0.6353 |
| Cl26 | z | -1.1349 | -2.0198 | -1.3727 | 0.3008 | -0.1159 | 0.6873 |
| Cl27 | x | 6.4658 | 3.2668 | 3.4158 | 0.1131 | 0.6163 | -0.2946 |
| Cl27 | y | -1.1043 | -3.1613 | -2.5659 | 0.7717 | -0.2742 | 0.5008 |
| Cl27 | z | 1.0781 | 2.1367 | 1.5277 | -0.3209 | 0.0953 | -0.5948 |
| Cl28 | x | 6.7328 | 3.8993 | 3.8044 | 0.0411 | -0.4449 | 0.1899 |
| Cl28 | y | 0.0702 | 0.0479 | 0.2210 | 0.1360 | 0.0399 | -0.1369 |
| Cl28 | z | -1.0756 | -1.7041 | -3.8354 | 0.0784 | 1.2495 | -0.0745 |
| Cl29 | x | -11.7431 | -5.4078 | -6.7866 | 3.6627 | 4.3564 | -6.3197 |
| Cl29 | y | -5.3088 | -8.8529 | -6.0465 | 4.7230 | 3.2565 | -5.6107 |
| Cl29 | z | 2.6015 | 2.8475 | 6.0548 | -2.9058 | -3.7964 | 1.8036 |
| Cl30 | x | -10.8708 | -0.8602 | -4.0633 | -1.0996 | -4.5063 | -1.7965 |
| Cl30 | y | -0.3759 | 0.5418 | 1.9017 | -2.9744 | -2.3483 | -0.6070 |
| Cl30 | z | -3.3176 | -2.1371 | -12.8748 | 1.1630 | -2.0644 | -2.6307 |
| Cl31 | x | 11.7697 | 1.3548 | 3.6893 | 0.8049 | 4.7430 | 2.2508 |
| Cl31 | y | 0.2501 | -0.3431 | -2.0403 | 2.9324 | 2.0121 | 1.0186 |
| Cl31 | z | 4.5293 | 2.2689 | 12.5072 | -1.4940 | 2.2797 | 2.8435 |
| Cl32 | x | 12.8945 | 5.3241 | 6.6571 | -3.2421 | -4.4453 | 6.4891 |
| Cl32 | y | 6.1227 | 8.4969 | 5.6907 | -4.4846 | -3.0949 | 5.7437 |
| Cl32 | z | -2.7991 | -2.5730 | -5.9333 | 2.6640 | 3.8343 | -1.4344 |
| In1 | x | 0.0131 | 0.1824 | 0.2124 | -0.1439 | 0.2389 | 0.1995 |
| In1 | y | -0.2636 | -1.0833 | 1.2824 | 0.2975 | 1.3644 | -0.5673 |
| In1 | z | -0.1996 | 0.0743 | 0.0783 | 0.8647 | 0.0779 | -1.0085 |
| In2 | x | -0.1917 | 0.0591 | 0.1074 | -0.0956 | -0.0604 | 0.2644 |
| In2 | y | 0.1233 | 0.8014 | -0.6216 | -0.0939 | -0.6772 | 0.3067 |
| In2 | z | 0.2710 | -0.1899 | 0.0757 | -1.0752 | 0.1828 | 1.4324 |
| In3 | x | -0.0131 | -0.1824 | -0.2124 | -0.1439 | -0.2389 | 0.1995 |
| In3 | y | -0.2636 | -1.0833 | 1.2824 | -0.2975 | 1.3644 | 0.5673 |
| In3 | z | 0.1996 | -0.0743 | -0.0783 | 0.8647 | -0.0779 | -1.0085 |
| In4 | x | 0.1917 | -0.0591 | -0.1074 | -0.0956 | 0.0604 | 0.2644 |
| In4 | y | 0.1233 | 0.8014 | -0.6216 | 0.0939 | -0.6772 | -0.3067 |
| In4 | z | -0.2710 | 0.1899 | -0.0757 | -1.0752 | -0.1828 | 1.4324 |
| In5 | x | -0.0817 | -0.0336 | -0.2266 | -0.0057 | -0.2610 | -0.0345 |
| In5 | y | -0.3412 | -0.8572 | 1.0051 | -0.1253 | 0.8873 | 0.3521 |
| In5 | z | 0.0526 | -0.0030 | -0.0711 | 0.8003 | -0.1150 | -1.3684 |
| In6 | x | 0.2365 | -0.0097 | 0.0690 | 0.2636 | -0.0578 | -0.3349 |
| In6 | y | 0.2141 | 1.2601 | -1.5517 | -0.1555 | -1.6306 | 0.2135 |
| In6 | z | -0.0023 | 0.1487 | 0.0710 | -0.7793 | 0.1782 | 1.2396 |
| In7 | x | -0.2365 | 0.0097 | -0.0690 | 0.2636 | 0.0578 | -0.3349 |
| In7 | y | 0.2141 | 1.2601 | -1.5517 | 0.1555 | -1.6306 | -0.2135 |
| In7 | z | 0.0023 | -0.1487 | -0.0710 | -0.7793 | -0.1782 | 1.2396 |
| In8 | x | 0.0817 | 0.0336 | 0.2266 | -0.0057 | 0.2610 | -0.0345 |
| In8 | y | -0.3412 | -0.8572 | 1.0051 | 0.1253 | 0.8873 | -0.3521 |
| In8 | z | -0.0526 | 0.0030 | 0.0711 | 0.8003 | 0.1150 | -1.3684 |
| Te1 | x | 0.0000 | 0.0000 | 0.0000 | 10.4273 | 0.0000 | -9.2498 |
| Te1 | y | -7.6947 | -9.2600 | -15.1668 | 0.0000 | 11.1231 | 0.0000 |
| Te1 | z | 0.0000 | 0.0000 | 0.0000 | -2.2721 | 0.0000 | 0.1139 |
| Te2 | x | 0.0000 | 0.0000 | 0.0000 | -10.4217 | 0.0000 | 8.7515 |
| Te2 | y | 7.2863 | 9.6667 | 15.4934 | 0.0000 | -10.5956 | 0.0000 |
| Te2 | z | 0.0000 | 0.0000 | 0.0000 | 2.8173 | 0.0000 | -0.9716 |

Summing over the atoms with a mode's eigenvector, over the roots of the masses, gives its Raman tensor, in Å²/√amu. A degenerate mode has one for each partner.

| cm⁻¹ | Symmetry | xx | yy | zz | yz | xz | xy |
| --- | --- | --- | --- | --- | --- | --- | --- |
| 16.7 | A | 0.024 | -0.035 | -0.028 | 0.000 | 0.027 | 0.000 |
| 17.8 | B | 0.000 | 0.000 | 0.000 | 0.094 | 0.000 | -0.051 |
| 18.6 | B | 0.000 | 0.000 | 0.000 | 0.016 | 0.000 | 0.046 |
| 18.8 | A | 0.026 | 0.108 | -0.073 | 0.000 | -0.031 | 0.000 |
| 31.8 | A | -0.096 | -0.028 | -0.010 | 0.000 | 0.015 | 0.000 |
| 33.4 | B | 0.000 | 0.000 | 0.000 | 0.096 | 0.000 | 0.240 |
| 36.5 | B | 0.000 | 0.000 | 0.000 | -0.328 | 0.000 | 0.438 |
| 37.1 | B | 0.000 | 0.000 | 0.000 | -0.102 | 0.000 | 0.087 |
| 37.7 | A | -0.100 | -0.159 | -0.090 | 0.000 | 0.030 | 0.000 |
| 42.9 | B | 0.000 | 0.000 | 0.000 | -0.304 | 0.000 | 0.500 |
| 44.3 | A | -0.009 | 0.057 | -0.097 | 0.000 | -0.119 | 0.000 |
| 47.2 | B | 0.000 | 0.000 | 0.000 | -0.011 | 0.000 | -0.072 |
| 49.0 | B | 0.000 | 0.000 | 0.000 | -0.097 | 0.000 | 0.350 |
| 51.4 | A | 0.008 | -0.120 | 0.020 | 0.000 | 0.162 | 0.000 |
| 52.9 | B | 0.000 | 0.000 | 0.000 | 0.028 | 0.000 | 0.060 |
| 54.0 | B | 0.000 | 0.000 | 0.000 | -0.052 | 0.000 | 0.077 |
| 59.8 | A | 0.312 | -0.559 | 0.022 | 0.000 | -0.151 | 0.000 |
| 66.1 | A | 0.000 | -0.033 | -0.032 | 0.000 | 0.017 | 0.000 |
| 68.2 | B | 0.000 | 0.000 | 0.000 | -0.014 | 0.000 | -0.044 |
| 68.2 | A | 0.042 | 0.046 | 0.044 | 0.000 | -0.018 | 0.000 |
| 73.6 | B | 0.000 | 0.000 | 0.000 | 0.694 | 0.000 | 0.176 |
| 77.3 | A | 0.092 | -0.630 | 0.227 | 0.000 | -0.164 | 0.000 |
| 82.4 | A | -0.009 | -0.154 | 0.123 | 0.000 | 0.024 | 0.000 |
| 83.0 | B | 0.000 | 0.000 | 0.000 | -0.293 | 0.000 | -0.082 |
| 84.0 | B | 0.000 | 0.000 | 0.000 | 0.083 | 0.000 | -0.179 |
| 84.1 | A | 0.049 | 0.032 | -0.072 | 0.000 | -0.025 | 0.000 |
| 85.0 | B | 0.000 | 0.000 | 0.000 | 0.121 | 0.000 | 0.199 |
| 85.9 | A | 0.046 | -0.048 | 0.331 | 0.000 | -0.228 | 0.000 |
| 86.0 | B | 0.000 | 0.000 | 0.000 | -0.120 | 0.000 | -0.097 |
| 87.5 | A | 0.125 | -0.384 | 0.365 | 0.000 | -0.293 | 0.000 |
| 89.3 | B | 0.000 | 0.000 | 0.000 | 0.250 | 0.000 | -0.105 |
| 91.4 | A | 0.189 | -0.021 | -0.009 | 0.000 | 0.147 | 0.000 |
| 91.6 | B | 0.000 | 0.000 | 0.000 | 0.219 | 0.000 | 0.057 |
| 95.7 | A | 0.133 | 0.131 | 0.194 | 0.000 | -0.048 | 0.000 |
| 97.8 | B | 0.000 | 0.000 | 0.000 | 0.103 | 0.000 | -0.048 |
| 97.9 | A | 0.194 | -0.102 | 0.068 | 0.000 | -0.119 | 0.000 |
| 98.5 | B | 0.000 | 0.000 | 0.000 | -0.114 | 0.000 | 0.317 |
| 98.9 | B | 0.000 | 0.000 | 0.000 | 0.367 | 0.000 | -0.143 |
| 100.1 | A | 1.080 | 0.446 | 0.715 | 0.000 | -0.259 | 0.000 |
| 101.3 | A | 0.128 | -0.022 | 0.133 | 0.000 | -0.041 | 0.000 |
| 102.6 | B | 0.000 | 0.000 | 0.000 | 0.825 | 0.000 | -0.322 |
| 107.9 | A | 0.078 | 0.047 | 0.017 | 0.000 | 0.054 | 0.000 |
| 109.0 | A | -0.145 | -0.046 | 0.152 | 0.000 | -0.015 | 0.000 |
| 110.1 | B | 0.000 | 0.000 | 0.000 | -0.168 | 0.000 | 0.090 |
| 114.1 | B | 0.000 | 0.000 | 0.000 | 0.145 | 0.000 | 0.230 |
| 117.1 | B | 0.000 | 0.000 | 0.000 | -0.063 | 0.000 | 0.014 |
| 117.8 | A | 0.264 | -0.070 | -0.234 | 0.000 | 0.067 | 0.000 |
| 118.1 | A | 0.147 | -0.103 | -0.154 | 0.000 | -0.053 | 0.000 |
| 118.1 | B | 0.000 | 0.000 | 0.000 | 0.055 | 0.000 | -0.036 |
| 119.8 | A | 0.223 | -0.023 | -0.079 | 0.000 | 0.064 | 0.000 |
| 122.5 | B | 0.000 | 0.000 | 0.000 | -0.024 | 0.000 | 0.069 |
| 125.1 | A | 1.372 | -1.024 | -0.664 | 0.000 | 0.181 | 0.000 |
| 126.2 | B | 0.000 | 0.000 | 0.000 | -0.067 | 0.000 | -0.003 |
| 131.3 | A | -0.140 | -0.271 | 0.426 | 0.000 | -0.048 | 0.000 |
| 131.3 | B | 0.000 | 0.000 | 0.000 | -0.221 | 0.000 | 0.033 |
| 131.5 | A | 0.037 | 0.113 | -0.060 | 0.000 | -0.024 | 0.000 |
| 131.5 | B | 0.000 | 0.000 | 0.000 | -0.341 | 0.000 | 0.001 |
| 133.7 | B | 0.000 | 0.000 | 0.000 | -0.502 | 0.000 | -0.028 |
| 135.5 | B | 0.000 | 0.000 | 0.000 | -0.029 | 0.000 | 0.054 |
| 136.4 | A | -0.238 | -0.113 | 0.144 | 0.000 | -0.009 | 0.000 |
| 137.9 | B | 0.000 | 0.000 | 0.000 | 0.309 | 0.000 | 0.048 |
| 138.1 | A | -0.047 | -0.100 | 0.079 | 0.000 | -0.008 | 0.000 |
| 142.3 | A | -0.871 | 0.178 | 1.934 | 0.000 | -0.972 | 0.000 |
| 144.5 | A | 0.102 | 0.009 | 1.380 | 0.000 | -0.600 | 0.000 |
| 146.5 | B | 0.000 | 0.000 | 0.000 | 0.076 | 0.000 | 0.061 |
| 146.8 | A | -2.357 | 0.509 | 1.139 | 0.000 | -0.135 | 0.000 |
| 177.7 | B | 0.000 | 0.000 | 0.000 | -0.031 | 0.000 | -0.080 |
| 178.6 | B | 0.000 | 0.000 | 0.000 | -0.121 | 0.000 | 0.071 |
| 178.7 | A | -0.097 | 0.071 | -0.122 | 0.000 | 0.034 | 0.000 |
| 179.1 | A | -0.051 | 0.035 | 0.080 | 0.000 | -0.080 | 0.000 |
| 181.3 | A | -0.107 | -0.027 | 0.070 | 0.000 | -0.060 | 0.000 |
| 184.3 | B | 0.000 | 0.000 | 0.000 | 0.008 | 0.000 | -0.067 |
| 185.6 | A | 0.075 | -0.017 | -0.100 | 0.000 | 0.093 | 0.000 |
| 189.4 | A | -0.129 | 0.127 | 0.089 | 0.000 | -0.045 | 0.000 |
| 190.6 | B | 0.000 | 0.000 | 0.000 | 0.020 | 0.000 | 0.139 |
| 211.2 | B | 0.000 | 0.000 | 0.000 | -0.065 | 0.000 | 0.110 |
| 212.0 | A | -0.090 | 0.074 | 0.081 | 0.000 | 0.027 | 0.000 |
| 214.6 | B | 0.000 | 0.000 | 0.000 | 0.052 | 0.000 | -0.009 |
| 216.3 | A | 0.097 | -0.067 | 0.051 | 0.000 | 0.005 | 0.000 |
| 222.7 | B | 0.000 | 0.000 | 0.000 | 0.063 | 0.000 | -0.563 |
| 222.8 | A | 0.075 | -0.232 | -0.134 | 0.000 | 0.008 | 0.000 |
| 227.4 | B | 0.000 | 0.000 | 0.000 | 0.013 | 0.000 | 0.819 |
| 229.4 | B | 0.000 | 0.000 | 0.000 | -0.110 | 0.000 | 1.087 |
| 230.2 | A | 0.015 | -0.141 | -0.100 | 0.000 | 0.083 | 0.000 |
| 234.1 | A | 0.022 | 0.048 | 0.099 | 0.000 | 0.030 | 0.000 |
| 234.2 | B | 0.000 | 0.000 | 0.000 | 0.088 | 0.000 | 0.163 |
| 234.6 | A | 0.065 | -0.081 | -0.026 | 0.000 | 0.023 | 0.000 |
| 235.9 | B | 0.000 | 0.000 | 0.000 | -0.008 | 0.000 | 0.174 |
| 237.2 | A | -0.145 | -0.097 | -0.347 | 0.000 | -0.055 | 0.000 |
| 237.9 | B | 0.000 | 0.000 | 0.000 | 0.011 | 0.000 | -0.338 |
| 244.0 | B | 0.000 | 0.000 | 0.000 | -0.113 | 0.000 | 0.252 |
| 250.0 | A | 2.510 | 0.259 | 2.923 | 0.000 | 1.594 | 0.000 |
| 252.4 | A | -1.216 | -0.082 | -1.119 | 0.000 | -0.804 | 0.000 |
| 253.0 | A | 0.883 | 0.145 | 0.921 | 0.000 | 0.432 | 0.000 |
| 253.2 | B | 0.000 | 0.000 | 0.000 | -0.012 | 0.000 | -0.138 |
| 254.6 | A | 0.160 | -0.078 | 0.380 | 0.000 | 0.270 | 0.000 |
| 256.5 | A | -0.228 | 0.172 | -0.235 | 0.000 | -0.250 | 0.000 |
| 256.7 | B | 0.000 | 0.000 | 0.000 | -0.031 | 0.000 | 0.248 |
| 261.9 | B | 0.000 | 0.000 | 0.000 | 0.020 | 0.000 | 0.313 |
| 262.6 | A | 0.392 | -0.099 | 0.419 | 0.000 | 0.274 | 0.000 |
| 267.1 | B | 0.000 | 0.000 | 0.000 | -0.099 | 0.000 | -0.468 |
| 268.5 | B | 0.000 | 0.000 | 0.000 | 0.009 | 0.000 | -0.067 |
| 271.0 | A | -5.434 | -3.882 | -3.814 | 0.000 | -0.158 | 0.000 |
| 273.2 | A | 0.389 | 0.301 | 0.312 | 0.000 | -0.035 | 0.000 |
| 273.6 | A | -1.410 | -0.562 | -1.101 | 0.000 | -0.313 | 0.000 |
| 273.7 | B | 0.000 | 0.000 | 0.000 | -0.009 | 0.000 | 0.101 |
| 274.0 | B | 0.000 | 0.000 | 0.000 | 0.047 | 0.000 | -0.209 |
| 274.1 | A | 0.584 | 0.158 | 0.429 | 0.000 | 0.206 | 0.000 |
| 276.5 | B | 0.000 | 0.000 | 0.000 | -0.066 | 0.000 | -0.480 |
| 282.8 | A | 1.140 | 0.180 | 0.694 | 0.000 | 0.346 | 0.000 |
| 282.9 | B | 0.000 | 0.000 | 0.000 | 0.056 | 0.000 | 0.194 |
| 286.7 | B | 0.000 | 0.000 | 0.000 | 0.193 | 0.000 | 0.453 |
| 286.9 | A | 0.006 | 0.158 | 0.080 | 0.000 | 0.567 | 0.000 |
| 288.3 | B | 0.000 | 0.000 | 0.000 | -0.004 | 0.000 | -0.683 |
| 288.5 | B | 0.000 | 0.000 | 0.000 | -0.149 | 0.000 | -0.323 |
| 288.6 | A | 0.402 | 0.470 | 0.091 | 0.000 | 0.395 | 0.000 |
| 290.7 | B | 0.000 | 0.000 | 0.000 | -0.011 | 0.000 | 0.092 |
| 290.8 | A | -0.413 | -0.192 | -0.246 | 0.000 | -0.343 | 0.000 |
| 303.2 | A | -0.003 | 0.111 | 0.070 | 0.000 | -0.062 | 0.000 |
| 337.7 | B | 0.000 | 0.000 | 0.000 | -2.365 | 0.000 | 2.866 |
| 352.0 | A | -0.752 | -0.334 | -0.359 | 0.000 | 0.243 | 0.000 |
| 352.1 | B | 0.000 | 0.000 | 0.000 | 0.084 | 0.000 | 0.018 |
| 355.3 | A | 4.503 | 3.658 | 4.146 | 0.000 | -2.284 | 0.000 |

## The lines of a powder

A powder sees only a tensor's mean a and its anisotropy γ, summed in squares over any partners. The activity, here for each primitive cell, is 45a² + 7γ², and the depolarisation ratio is 3γ²/(45a² + 4γ²), which is 0.75 unless the mode keeps the whole symmetry. For the strongest line, at 271 cm⁻¹ (A), a² = 19.1548 and γ² = 2.5938 Å⁴/amu, so 45a² + 7γ² = 880.12. A line's area is the activity times (ν₀ − ν)⁴ (n + 1)/ν, where ν₀ is the laser's 18,797 cm⁻¹ and n is the mode's occupation, here 0.375 at 300 K. These modes include polar ones. Light that is sent straight back makes a wave along its own path, whose field mixes those modes and moves some of their scattering to other frequencies. So the waves were found for 300 directions, and each one's scattering was shared among the modes that it is made of, with a weight of 1/(1 + (Δ/15 cm⁻¹)⁴) for its distance Δ from each. That usually lowers a polar line's activity, and mixing can raise it. The depolarisation ratios are those of the plain tensors. For this line the activity that is seen becomes 862.09. As the share of the light that is sent straight back, this line's is 238 × 10⁻⁹ per cm and steradian.

| cm⁻¹ | Symmetry | a² | γ² | Activity (Å⁴/amu) | Activity seen | Depolarisation | Area (strongest = 100) | Kinetic energy and motion |
| --- | --- | --- | --- | --- | --- | --- | --- | --- |
| 16.7 | A | 0.0002 | 0.0052 | 0.0445 | 0.0446 | 0.55 | 0.8 | Cl 51%, Te 34%, In 15% |
| 17.8 | B | 0 | 0.0344 | 0.241 | 0.241 | 0.75 | 4.0 | In 52%, Cl 48% |
| 18.6 | B | 0 | 0.0071 | 0.0495 | 0.0500 | 0.75 | 0.8 | Cl 48%, Te 39% |
| 18.8 | A | 0.0004 | 0.0276 | 0.211 | 0.212 | 0.64 | 3.2 | In 53%, Cl 46% |
| 31.8 | A | 0.0020 | 0.0069 | 0.138 | 0.138 | 0.18 | 0.7 | Cl 52%, In 45% |
| 33.4 | B | 0 | 0.201 | 1.41 | 1.41 | 0.75 | 6.8 | Cl 79%, Te 16% |
| 36.5 | B | 0 | 0.897 | 6.28 | 6.28 | 0.75 | 25.7 | Cl 62%, In 33% |
| 37.1 | B | 0 | 0.0537 | 0.376 | 0.392 | 0.75 | 1.6 | Cl 50%, Te 31%, In 19% |
| 37.7 | A | 0.0135 | 0.0068 | 0.654 | 0.654 | 0.03 | 2.5 | In 55%, Cl 45% |
| 42.9 | B | 0 | 1.03 | 7.20 | 7.18 | 0.75 | 21.6 | Cl 69%, In 16% |
| 44.3 | A | 0.0003 | 0.0603 | 0.434 | 0.431 | 0.71 | 1.2 | In 63%, Cl 37% |
| 47.2 | B | 0 | 0.0161 | 0.113 | 0.265 | 0.75 | 0.7 | Cl 57%, In 38% |
| 49.0 | B | 0 | 0.396 | 2.77 | 2.66 | 0.75 | 6.2 | In 53%, Cl 46% |
| 51.4 | A | 0.0009 | 0.0970 | 0.721 | 0.726 | 0.68 | 1.5 | In 57%, Cl 43% |
| 52.9 | B | 0 | 0.0129 | 0.0904 | 0.117 | 0.75 | 0.2 | Cl 85% |
| 54.0 | B | 0 | 0.0260 | 0.182 | 0.116 | 0.75 | 0.2 | Cl 91% |
| 59.8 | A | 0.0056 | 0.658 | 4.86 | 4.86 | 0.68 | 7.8 | Cl 75%, Te 23% |
| 66.1 | A | 0.0005 | 0.0019 | 0.0350 | 0.0352 | 0.20 | 0.0 | Cl 97% |
| 68.2 | B | 0 | 0.0062 | 0.0437 | 0.0430 | 0.75 | 0.1 | In 85% |
| 68.2 | A | 0.0019 | 0.0010 | 0.0930 | 0.0926 | 0.03 | 0.1 | In 86% |
| 73.6 | B | 0 | 1.54 | 10.8 | 10.8 | 0.75 | 11.8 | Cl 67%, Te 33% |
| 77.3 | A | 0.0108 | 0.719 | 5.52 | 5.52 | 0.64 | 5.5 | Cl 72%, Te 27% |
| 82.4 | A | 0.0002 | 0.0592 | 0.423 | 0.422 | 0.73 | 0.4 | Cl 80%, In 19% |
| 83.0 | B | 0 | 0.278 | 1.95 | 1.95 | 0.75 | 1.7 | Cl 81%, In 18% |
| 84.0 | B | 0 | 0.117 | 0.816 | 0.828 | 0.75 | 0.7 | Cl 88% |
| 84.1 | A | 0 | 0.0147 | 0.104 | 0.104 | 0.74 | 0.1 | In 61%, Cl 39% |
| 85.0 | B | 0 | 0.162 | 1.14 | 1.13 | 0.75 | 0.9 | Cl 79%, In 16% |
| 85.9 | A | 0.0120 | 0.272 | 2.45 | 2.44 | 0.50 | 2.0 | Cl 94% |
| 86.0 | B | 0 | 0.0711 | 0.498 | 0.501 | 0.75 | 0.4 | Cl 50%, In 50% |
| 87.5 | A | 0.0013 | 0.697 | 4.93 | 4.93 | 0.74 | 3.9 | Cl 99% |
| 89.3 | B | 0 | 0.221 | 1.55 | 1.55 | 0.75 | 1.2 | Cl 52%, Te 47% |
| 91.4 | A | 0.0028 | 0.107 | 0.874 | 0.875 | 0.58 | 0.6 | Cl 92% |
| 91.6 | B | 0 | 0.154 | 1.08 | 1.07 | 0.75 | 0.8 | Cl 96% |
| 95.7 | A | 0.0233 | 0.0108 | 1.13 | 1.13 | 0.03 | 0.8 | Cl 68%, In 32% |
| 97.8 | B | 0 | 0.0391 | 0.273 | 0.265 | 0.75 | 0.2 | Cl 54%, In 45% |
| 97.9 | A | 0.0028 | 0.109 | 0.887 | 0.872 | 0.58 | 0.6 | Cl 55%, In 45% |
| 98.5 | B | 0 | 0.341 | 2.38 | 2.85 | 0.75 | 1.8 | Cl 74%, In 26% |
| 98.9 | B | 0 | 0.464 | 3.25 | 3.41 | 0.75 | 2.2 | Cl 88% |
| 100.1 | A | 0.558 | 0.506 | 28.6 | 28.5 | 0.06 | 17.7 | Cl 95% |
| 101.3 | A | 0.0063 | 0.0283 | 0.482 | 0.479 | 0.21 | 0.3 | Cl 95% |
| 102.6 | B | 0 | 2.35 | 16.5 | 16.0 | 0.75 | 9.5 | Cl 84% |
| 107.9 | A | 0.0023 | 0.0116 | 0.183 | 0.180 | 0.23 | 0.1 | Cl 87% |
| 109.0 | A | 0.0002 | 0.0695 | 0.494 | 0.537 | 0.73 | 0.3 | Cl 90% |
| 110.1 | B | 0 | 0.109 | 0.765 | 0.746 | 0.75 | 0.4 | Cl 88% |
| 114.1 | B | 0 | 0.222 | 1.55 | 1.54 | 0.75 | 0.8 | Cl 90% |
| 117.1 | B | 0 | 0.0123 | 0.0863 | 0.656 | 0.75 | 0.3 | Cl 80%, In 19% |
| 117.8 | A | 0.0002 | 0.206 | 1.45 | 1.34 | 0.74 | 0.6 | Cl 81%, In 19% |
| 118.1 | A | 0.0013 | 0.0862 | 0.663 | 0.883 | 0.64 | 0.4 | Cl 81%, In 18% |
| 118.1 | B | 0 | 0.0131 | 0.0915 | 0.238 | 0.75 | 0.1 | Cl 80%, In 20% |
| 119.8 | A | 0.0016 | 0.0900 | 0.703 | 0.600 | 0.62 | 0.3 | Cl 96% |
| 122.5 | B | 0 | 0.0160 | 0.112 | 1.01 | 0.75 | 0.4 | Cl 92% |
| 125.1 | A | 0.0111 | 5.11 | 36.2 | 33.3 | 0.73 | 13.9 | Cl 97% |
| 126.2 | B | 0 | 0.0136 | 0.0954 | 3.18 | 0.75 | 1.3 | Cl 75%, Te 24% |
| 131.3 | A | 0 | 0.419 | 2.93 | 2.71 | 0.75 | 1.0 | In 80%, Cl 20% |
| 131.3 | B | 0 | 0.150 | 1.05 | 1.22 | 0.75 | 0.5 | In 81%, Cl 19% |
| 131.5 | A | 0.0009 | 0.0244 | 0.212 | 1.14 | 0.53 | 0.4 | In 81%, Cl 19% |
| 131.5 | B | 0 | 0.349 | 2.44 | 1.67 | 0.75 | 0.6 | In 80%, Cl 20% |
| 133.7 | B | 0 | 0.760 | 5.32 | 4.51 | 0.75 | 1.7 | Cl 90% |
| 135.5 | B | 0 | 0.0112 | 0.0783 | 3.34 | 0.75 | 1.2 | Cl 70%, In 29% |
| 136.4 | A | 0.0048 | 0.114 | 1.01 | 1.01 | 0.51 | 0.4 | Cl 92% |
| 137.9 | B | 0 | 0.293 | 2.05 | 4.48 | 0.75 | 1.6 | Cl 70%, In 28% |
| 138.1 | A | 0.0005 | 0.0255 | 0.202 | 0.224 | 0.61 | 0.1 | In 58%, Cl 42% |
| 142.3 | A | 0.171 | 8.86 | 69.7 | 58.3 | 0.62 | 19.5 | Cl 93% |
| 144.5 | A | 0.247 | 2.84 | 31.0 | 32.4 | 0.38 | 10.6 | Cl 90% |
| 146.5 | B | 0 | 0.0285 | 0.200 | 1.48 | 0.75 | 0.5 | Cl 84%, In 16% |
| 146.8 | A | 0.0558 | 10.5 | 75.8 | 72.8 | 0.71 | 23.0 | Cl 77%, Te 22% |
| 177.7 | B | 0 | 0.0223 | 0.156 | 0.156 | 0.75 | 0.0 | Cl 100% |
| 178.6 | B | 0 | 0.0593 | 0.415 | 0.409 | 0.75 | 0.1 | Cl 100% |
| 178.7 | A | 0.0024 | 0.0364 | 0.364 | 0.378 | 0.43 | 0.1 | Cl 100% |
| 179.1 | A | 0.0005 | 0.0327 | 0.249 | 0.250 | 0.65 | 0.1 | Cl 99% |
| 181.3 | A | 0.0004 | 0.0346 | 0.262 | 0.284 | 0.66 | 0.1 | Cl 99% |
| 184.3 | B | 0 | 0.0136 | 0.0952 | 0.0944 | 0.75 | 0.0 | Cl 99% |
| 185.6 | A | 0.0002 | 0.0491 | 0.353 | 0.253 | 0.72 | 0.1 | Cl 88% |
| 189.4 | A | 0.0008 | 0.0634 | 0.481 | 0.495 | 0.65 | 0.1 | Cl 87% |
| 190.6 | B | 0 | 0.0596 | 0.417 | 0.419 | 0.75 | 0.1 | Cl 95% |
| 211.2 | B | 0 | 0.0490 | 0.343 | 0.323 | 0.75 | 0.1 | Cl 96% |
| 212.0 | A | 0.0005 | 0.0302 | 0.233 | 0.284 | 0.64 | 0.0 | Cl 97% |
| 214.6 | B | 0 | 0.0085 | 0.0596 | 0.187 | 0.75 | 0.0 | Cl 96% |
| 216.3 | A | 0.0007 | 0.0216 | 0.184 | 0.194 | 0.54 | 0.0 | Cl 97% |
| 222.7 | B | 0 | 0.964 | 6.75 | 6.94 | 0.75 | 1.1 | Cl 90% |
| 222.8 | A | 0.0094 | 0.0739 | 0.939 | 0.933 | 0.31 | 0.1 | Cl 97% |
| 227.4 | B | 0 | 2.01 | 14.1 | 14.5 | 0.75 | 2.2 | Cl 86% |
| 229.4 | B | 0 | 3.58 | 25.1 | 22.0 | 0.75 | 3.3 | Cl 84% |
| 230.2 | A | 0.0056 | 0.0406 | 0.538 | 2.17 | 0.29 | 0.3 | Cl 97% |
| 234.1 | A | 0.0031 | 0.0073 | 0.192 | 0.294 | 0.13 | 0.0 | Cl 77%, In 23% |
| 234.2 | B | 0 | 0.103 | 0.721 | 2.06 | 0.75 | 0.3 | Cl 78%, In 20% |
| 234.6 | A | 0.0002 | 0.0181 | 0.136 | 0.735 | 0.67 | 0.1 | Cl 82%, In 18% |
| 235.9 | B | 0 | 0.0906 | 0.634 | 0.700 | 0.75 | 0.1 | Cl 81%, In 19% |
| 237.2 | A | 0.0385 | 0.0620 | 2.17 | 3.77 | 0.09 | 0.5 | Cl 78%, In 22% |
| 237.9 | B | 0 | 0.343 | 2.40 | 2.21 | 0.75 | 0.3 | Cl 79%, In 19% |
| 244.0 | B | 0 | 0.229 | 1.60 | 2.77 | 0.75 | 0.4 | Cl 72%, Te 25%; stretches Te–Cl |
| 250.0 | A | 3.60 | 13.8 | 259 | 249 | 0.19 | 32.7 | Cl 98%; stretches Te–Cl |
| 252.4 | A | 0.650 | 3.12 | 51.1 | 46.1 | 0.22 | 6.0 | Cl 96%; stretches Te–Cl |
| 253.0 | A | 0.422 | 1.13 | 26.9 | 29.9 | 0.14 | 3.9 | Cl 87% |
| 253.2 | B | 0 | 0.0574 | 0.402 | 2.64 | 0.75 | 0.3 | Cl 86% |
| 254.6 | A | 0.0238 | 0.377 | 3.71 | 5.42 | 0.44 | 0.7 | Cl 74%, In 26% |
| 256.5 | A | 0.0094 | 0.350 | 2.87 | 2.85 | 0.58 | 0.4 | Cl 78%, In 22% |
| 256.7 | B | 0 | 0.188 | 1.31 | 1.30 | 0.75 | 0.2 | Cl 76%, In 24% |
| 261.9 | B | 0 | 0.295 | 2.07 | 2.58 | 0.75 | 0.3 | Cl 75%, In 24% |
| 262.6 | A | 0.0564 | 0.479 | 5.89 | 5.74 | 0.32 | 0.7 | Cl 75%, In 25% |
| 267.1 | B | 0 | 0.687 | 4.81 | 4.81 | 0.75 | 0.6 | Cl 78%, In 22% |
| 268.5 | B | 0 | 0.0136 | 0.0955 | 0.485 | 0.75 | 0.1 | Cl 99% |
| 271.0 | A | 19.2 | 2.59 | 880 | 862 | 0.01 | 100.0 | Cl 99% |
| 273.2 | A | 0.112 | 0.0105 | 5.09 | 5.19 | 0.01 | 0.6 | Cl 98% |
| 273.6 | A | 1.05 | 0.846 | 53.2 | 53.0 | 0.05 | 6.1 | Cl 98% |
| 273.7 | B | 0 | 0.0306 | 0.214 | 1.13 | 0.75 | 0.1 | Cl 100% |
| 274.0 | B | 0 | 0.138 | 0.963 | 1.23 | 0.75 | 0.1 | Cl 100% |
| 274.1 | A | 0.152 | 0.267 | 8.72 | 9.96 | 0.10 | 1.1 | Cl 99% |
| 276.5 | B | 0 | 0.705 | 4.94 | 4.87 | 0.75 | 0.5 | Cl 90% |
| 282.8 | A | 0.450 | 1.05 | 27.6 | 26.3 | 0.13 | 2.9 | Cl 71%, In 29% |
| 282.9 | B | 0 | 0.123 | 0.860 | 4.26 | 0.75 | 0.5 | Cl 62%, In 37% |
| 286.7 | B | 0 | 0.728 | 5.09 | 6.85 | 0.75 | 0.7 | Cl 80%, In 20% |
| 286.9 | A | 0.0066 | 0.982 | 7.17 | 6.79 | 0.70 | 0.7 | Cl 82%, In 18% |
| 288.3 | B | 0 | 1.40 | 9.80 | 7.31 | 0.75 | 0.8 | Cl 78%, In 22% |
| 288.5 | B | 0 | 0.381 | 2.66 | 3.28 | 0.75 | 0.3 | Cl 79%, In 21% |
| 288.6 | A | 0.103 | 0.590 | 8.76 | 8.78 | 0.25 | 0.9 | Cl 82%, In 18% |
| 290.7 | B | 0 | 0.0260 | 0.182 | 0.239 | 0.75 | 0.0 | Cl 72%, In 27% |
| 290.8 | A | 0.0805 | 0.393 | 6.37 | 6.36 | 0.23 | 0.7 | Cl 77%, In 23% |
| 303.2 | A | 0.0035 | 0.0213 | 0.308 | 0.310 | 0.26 | 0.0 | Cl 59%, In 41% |
| 337.7 | B | 0 | 41.4 | 290 | 290 | 0.75 | 24.1 | Cl 76%, Te 24%; stretches Te–Cl |
| 352.0 | A | 0.232 | 0.342 | 12.8 | 60.5 | 0.09 | 4.7 | Cl 81%, Te 19%; stretches Te–Cl |
| 352.1 | B | 0 | 0.0221 | 0.155 | 24.8 | 0.75 | 1.9 | Cl 72%, Te 27%; stretches Te–Cl |
| 355.3 | A | 16.8 | 16.2 | 871 | 796 | 0.06 | 61.5 | Cl 81%, Te 19%; stretches Te–Cl |

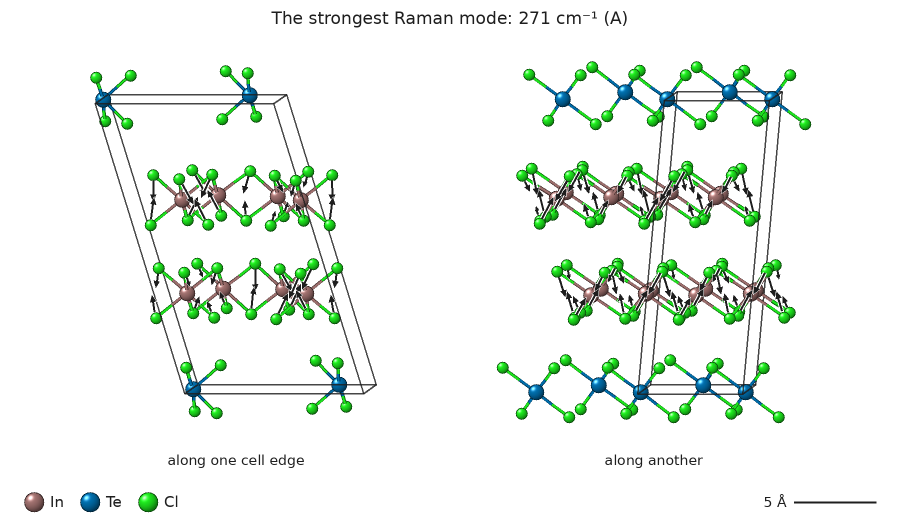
The strongest Raman mode of polymorph S8 of In4TeCl16, at 271 cm⁻¹ (A). Its kinetic energy and motion: Cl 99%. The arrows give the atoms' displacements, much enlarged and seen along two edges of the cell. Those under 15% of the largest are left out.

With each line a Lorentzian of 6 cm⁻¹, an assumed width, the spectrum's peaks are as follows, in % of the tallest.

| cm⁻¹ | Height |
| --- | --- |
| 18 | 9.5 |
| 36 | 35.7 |
| 43 | 29.4 |
| 60 | 10.4 |
| 74 | 15.4 |
| 87 | 11.6 |
| 100 | 27.8 |
| 125 | 17.5 |
| 145 | 37.4 |
| 178 | 1.1 |
| 189 | 0.9 |
| 229 | 6.9 |
| 250 | 39.1 |
| 271 | 100.0 |
| 338 | 24.9 |
| 355 | 61.5 |

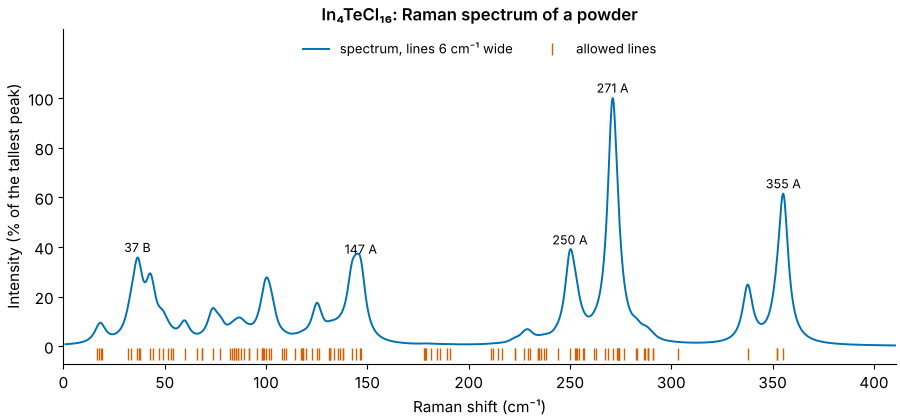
The Stokes Raman spectrum of a powder of polymorph S8 of In4TeCl16, for a laser at 532 nm and 300 K, with resonance left out, with an assumed width of 6 cm⁻¹. The ticks mark every real line that symmetry allows.

## Error bars

The program's bound of 0.547 Å² is 4% of the largest slope, 15.5 Å². An area goes as a slope's square, so the strongest lines' areas are within about 8%, and weak lines' less well.

The error bars are numerical, and rounded up. They leave out the functional's own error, which is usually the larger, and all effects of temperature.

```
Our DFT code, r²SCAN, the Raman tensors by third-order perturbation theory: 42 atoms (C2 at rest), 3×2×1 k-points, 500 eV, 12.6 min on one NVIDIA H100 GPU
```

## Limits

The polarisability is the static one. Widths are assumed, and overtones and longitudinal lines are left out.
